# Growing a film: the amorphous limit and substrates: SmMgScInF11, polymorph F1

The nominal charges in SmMgScInF11 are Sm +3, Mg +2, Sc +3, In +3 and F -1.

Five copies of S1, of 120 atoms each, were melted in the learned potential at 2500 K, which is superheated and no melting point, and held there for 8 ps. Each liquid was relaxed as it stood, and also cooled from 1875 to 500 K at 43 K/ps and then relaxed.

To melt it, the crystal was expanded and heated in steps. The slowest element's mean square displacement in each step, as the median of the five, and then in each held liquid over its second half:
```
1200 K  0.47 Å²
1600 K  1.38 Å²
2000 K  3.50 Å²
2500 K  8.51 Å²
in the liquids: 8.7 10.1 10.9 9.2 17.0 Å²
```

Energies in meV/atom at 0 K. Strongest Bragg peak (S1 has 0.52; above 0.5 not counted as a glass). Share of the nominal anions bonded to another one.
```
melt  quench   E - E(S1)  V/V(S1)  Bragg peak  paired anions
   1  at once      +87.9     1.07        0.13           0.00
   2  at once      +93.2     1.06        0.13           0.00
   3  at once      +94.1     1.10        0.11           0.00
   4  at once      +85.1     1.04        0.17           0.00
   5  at once      +87.5     1.12        0.14           0.00
   1  cooled       +67.6     1.09        0.14           0.00
   2  cooled       +70.0     1.09        0.18           0.00
   3  cooled       +62.9     1.07        0.12           0.00
   4  cooled       +75.2     1.13        0.15           0.00
   5  cooled       +71.3     1.11        0.12           0.00
at once: 5 glasses, lowest +85.1, mean +89.6, standard deviation 3.9
cooled: 5 glasses, lowest +62.9, mean +69.4, standard deviation 4.6
```

The samples are small and were cooled in picoseconds, so a real amorphous film would lie lower, and the limit is an upper bound. The standard deviation is between melts, and leaves out the error of the potential. Only lattices were compared, with nothing calculated of the interface or of reactions at it. Matches in large cells often arise by chance.

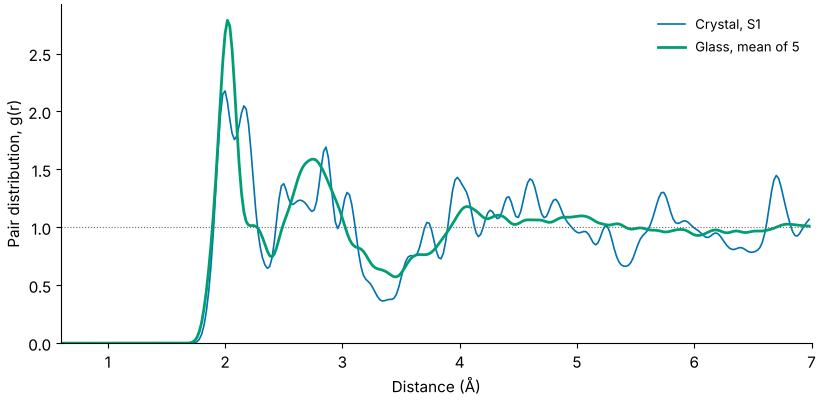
The pair distribution of all atoms in S1 and in the cooled glasses, broadened by 0.05 Å.

Each close polymorph's matches follow. Planes are indexed in the conventional cell on the first line, and a positive strain stretches the film.

```
F1: C2/c, a b c 26.459 6.689 8.979, angles 90.0 103.4 90.0, from DFT, at this ordering's positions with shared sites taken as one
substrate  face        film plane  cells, film:substrate  area (Å²)  film's strains (%)
CdTe       (1 1 0)     (1 0 0)                       1:2       60.2  +2.75 -2.47
MgF2       (1 1 0)     (1 0 0)                       1:3       59.1  +1.24 -2.84
CaF2       (1 1 1)     (0 0 1)                       1:7       88.8  +1.26 -0.89
Si         (1 1 1)     (0 0 1)                       1:7       89.5  +1.66 -0.49
GaP        (1 1 1)     (0 0 1)                       1:7       89.7  +1.75 -0.41
Cu         (1 1 1)     (2 0 1)                      1:21      115.3  -0.40 -1.79
substrates that match: 9 of 29, the first 6 shown
```

```
F2: P1, a b c 5.445 6.757 16.585, angles 89.6 84.7 89.2, from DFT, at this ordering's positions with shared sites taken as one
substrate  face        film plane  cells, film:substrate  area (Å²)  film's strains (%)
Pt         (1 1 1)     (0 1 0)                      1:14       93.6  +2.57 +1.45
substrates that match: 1 of 29
```

```
F3: Pc, a b c 10.090 5.238 7.657, angles 90.0 93.8 90.0, from DFT, at this ordering's positions with shared sites taken as one
substrate  face        film plane  cells, film:substrate  area (Å²)  film's strains (%)
SiC        (0 0 0 1)   (1 0 -1)                      1:8       65.5  +1.64 +0.37
AlN        (0 0 0 1)   (1 0 -1)                      1:8       66.6  +2.55 +1.26
BaF2       (1 1 0)     (1 0 0)                       2:3       80.6  +1.93 -1.38
Au         (1 1 1)     (1 0 0)                      2:11       80.2  +2.64 -2.62
MgF2       (0 0 1)     (0 0 1)                       2:5      105.6  +1.83 -1.93
TiO2       (0 0 1)     (0 0 1)                       2:5      105.0  +1.56 -2.19
substrates that match: 9 of 29, the first 6 shown
```

```
S463: P1, a b c 5.225 10.206 15.360, angles 96.6 90.2 90.2, from DFT
substrate  face        film plane  cells, film:substrate  area (Å²)  film's strains (%)
SiC        (0 0 0 1)   (0 1 0)                      1:10       81.8  +1.91 +0.05
AlN        (0 0 0 1)   (0 1 0)                      1:10       83.3  +2.83 +0.95
KBr        (0 0 1)     (0 0 1)                       2:5      106.8  +1.28 -1.10
CdTe       (0 0 1)     (0 0 1)                       2:5      106.4  +1.07 -1.30
MgF2       (0 0 1)     (0 0 1)                       2:5      105.6  +0.68 -1.68
MgO        (1 1 1)     (0 0 1)                      2:14      106.3  +1.53 -1.87
substrates that match: 10 of 29, the first 6 shown
```

Those substrates' conventional cells, in Å, as relaxed in r²SCAN+rVV10:
```
CdTe     F-43m     6.523 6.523 6.523
MgF2     P4_2/mnm  4.595 4.595 3.030
CaF2     Fm-3m     5.413 5.413 5.413
Si       Fd-3m     5.434 5.434 5.434
GaP      F-43m     5.439 5.439 5.439
Cu       Fm-3m     3.561 3.561 3.561
Pt       Fm-3m     3.929 3.929 3.929
SiC      P6_3mc    3.074 3.074 10.063
AlN      P6_3mc    3.101 3.101 4.969
BaF2     Fm-3m     6.166 6.166 6.166
Au       Fm-3m     4.103 4.103 4.103
TiO2     P4_2/mnm  4.583 4.583 2.951
KBr      Fm-3m     6.537 6.537 6.537
MgO      Fm-3m     4.187 4.187 4.187
```
